# The electronic properties of each polymorph of Cs6SrCaEuHg2PbCl18

The nominal charges in Cs6SrCaEuHg2PbCl18 are Cs +1, Sr +2, Ca +2, Eu +2, Hg +2, Pb +2 and Cl -1. A search with a learned interatomic potential found its low states, of which a few were chosen to stand for the rest. The states were relaxed in DFT (VASP 6.6.1, r²SCAN+rVV10, PAW, a cutoff of 600 eV, no spin-orbit coupling and no U), keeping their symmetry. They were picked by the potential's energies, as the lowest states of the close polymorphs and of some unlike ones, with samples of the orderings, so some low states are left out. The relaxations used a coarser k-mesh than the final energies and bands. Spins started parallel, so other magnetic orders weren't tried here. A structure is given by its space group, its conventional cell in Å and degrees, and one atom of each site, with its Wyckoff position and fractional coordinates. Wave vectors and meshes refer to the primitive cell that was calculated, which isn't always the one printed. An atom's neighbours are those within 1.2 times the distance of its nearest, with each distance scaled by the two atoms' covalent radii, and any within the sum of those radii.

The states, with their space group (at a looser tolerance than in the listed structures), their energy in meV per atom above the lowest in DFT and in the learned potential, their volume in Å³/atom, and their r²SCAN+rVV10 gap in eV:
F1-1 (one ordering of polymorph F1), P4bm: 0.0, 0.0, 31.89, metal, spin-polarised
F1-441 (an ordering of polymorph F1), P1: +1.0, +2.9, 32.21, metal, not fully relaxed, spin-polarised
F4-1 (one ordering of polymorph F4), C2: +1.2, +1.2, 31.99, metal, not fully relaxed, spin-polarised
F2-1 (one ordering of polymorph F2), P1: +2.6, +0.6, 32.05, metal, not fully relaxed, spin-polarised
F3-358 (an ordering of polymorph F3), P1: +4.0, +5.0, 32.09, metal, not fully relaxed, spin-polarised
F3-32 (an ordering of polymorph F3), P1: +4.1, +3.5, 32.26, metal, not fully relaxed, spin-polarised
F3-1 (one ordering of polymorph F3), C2: +4.2, +2.2, 31.99, metal, not fully relaxed, spin-polarised
F2-161 (an ordering of polymorph F2), P1: +4.8, +2.3, 32.34, metal, not fully relaxed, spin-polarised
F2-392 (an ordering of polymorph F2), P1: +6.0, +3.5, 32.21, metal, not fully relaxed, spin-polarised
F1-1535 (an ordering of polymorph F1), P1: +7.5, +5.2, 32.21, metal, not fully relaxed, spin-polarised
F1-2747 (an ordering of polymorph F1), P1: +8.4, +4.9, 32.38, metal, not fully relaxed, spin-polarised
F2-721 (an ordering of polymorph F2), P1: +8.4, +5.0, 32.30, metal, not fully relaxed, spin-polarised
F4-316 (an ordering of polymorph F4), P1: +8.6, +6.4, 32.20, metal, not fully relaxed, spin-polarised
S1425 (an ordered state), P1: +9.6, +6.2, 32.36, metal, not fully relaxed, spin-polarised
F3-1010 (an ordering of polymorph F3), P1: +9.6, +8.1, 32.30, metal, not fully relaxed, spin-polarised
S2312 (an ordered state, assigned to no polymorph), P3: +10.4, +12.1, 32.27, metal, not fully relaxed, spin-polarised
S1452 (an ordered state), P1: +10.7, +6.3, 32.20, 0.07, not fully relaxed, spin-polarised
F4-49 (an ordering of polymorph F4), P1: +13.7, +4.0, 32.66, metal, not fully relaxed, spin-polarised
F1-SQS (a special quasirandom structure of polymorph F1), P1: +13.9, +10.5, 32.37, metal, not fully relaxed, spin-polarised
F4-767 (an ordering of polymorph F4), P1: +18.7, +9.1, 32.63, 0.09, not fully relaxed, spin-polarised
S508 (an ordered state), P1: +23.6, +3.3, 31.76, 0.07, not fully relaxed, spin-polarised
S1289 (an ordered state), P1: +24.8, +5.7, 31.83, metal, not fully relaxed, spin-polarised
S2406 (an ordered state), P1: +28.6, +14.0, 31.69, 0.11, not fully relaxed, spin-polarised
DFT failed for 2 more states: 2 ran out of time.

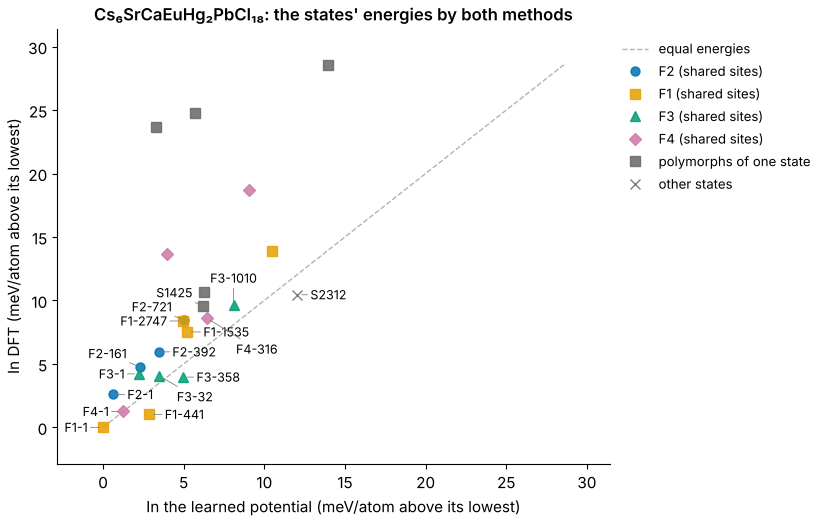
The static energies of the 23 states calculated in r²SCAN+rVV10 against the learned potential's, by polymorph. Both put F1-1 lowest. After a common shift the two differ by 6.0 meV/atom, as a root mean square.

## Each polymorph's properties

Each polymorph has its own properties, averaged over its own orderings and no others. An ordering's share is the potential's, for all the orderings that it stands for, times the Boltzmann factor of what DFT changes in the energy of its cell. Where one ordering's DFT energy is rough, its polymorph keeps the potential's shares, and DFT moves no weight. An error of 1 meV per atom in a large cell is several kT, so DFT's shares can fall on one ordering by chance, and the average under the potential's own shares follows in brackets. The spread is that over the orderings. The polymorphs' properties are for static structures, with no thermal expansion and no shift of the gap by vibrations.

Polymorph F1 at 100 K: F1-1 100%. That is 1.0 effective orderings, and the weights are the potential's.
volume: 31.89 Å³/atom, spread 0.01 (31.89)
share that is metallic: 1.00
r²SCAN+rVV10 gap: 0.000 eV
net moment: 0.224 μB/atom
density of states at the Fermi level: 0.216 per eV and atom, spread 0.002 (0.216)

Polymorph F1 at 200 K: F1-1 92%, F1-441 8.4%. That is 1.2 effective orderings, and the weights are the potential's.
volume: 31.92 Å³/atom, spread 0.09 (31.92)
share that is metallic: 1.00
r²SCAN+rVV10 gap: 0.000 eV
net moment: 0.224 μB/atom, spread 0.001 (0.224)
density of states at the Fermi level: 0.209 per eV and atom, spread 0.023 (0.209)

Polymorph F1 at 300 K: F1-1 63%, F1-441 34%, F1-2747 1.9%. That is 1.9 effective orderings, and the weights are the potential's.
volume: 32.01 Å³/atom, spread 0.16 (32.01)
share that is metallic: 1.00
r²SCAN+rVV10 gap: 0.000 eV
net moment: 0.223 μB/atom, spread 0.001 (0.223)
density of states at the Fermi level: 0.187 per eV and atom, spread 0.038 (0.187)

Polymorph F1 at 450 K: F1-441 54%, F1-1 26%, F1-2747 14%, F1-1535 6.5%. That is 2.6 effective orderings, and the weights are the potential's.
volume: 32.15 Å³/atom, spread 0.16 (32.15)
share that is metallic: 1.00
r²SCAN+rVV10 gap: 0.000 eV
net moment: 0.223 μB/atom, spread 0.001 (0.223)
density of states at the Fermi level: 0.164 per eV and atom, spread 0.035 (0.164)

Polymorph F1 at 600 K: F1-441 46%, F1-2747 23%, F1-1535 20%, F1-1 11%. That is 3.1 effective orderings, and the weights are the potential's.
volume: 32.22 Å³/atom, spread 0.13 (32.22)
share that is metallic: 1.00
r²SCAN+rVV10 gap: 0.000 eV
net moment: 0.223 μB/atom, spread 0.001 (0.223)
density of states at the Fermi level: 0.159 per eV and atom, spread 0.028 (0.159)

Polymorph F1 at 750 K: F1-441 35%, F1-1535 33%, F1-2747 26%, F1-1 5.1%. That is 3.2 effective orderings, and the weights are the potential's.
volume: 32.24 Å³/atom, spread 0.11 (32.24)
share that is metallic: 1.00
r²SCAN+rVV10 gap: 0.000 eV
net moment: 0.223 μB/atom, spread 0.001 (0.223)
density of states at the Fermi level: 0.158 per eV and atom, spread 0.023 (0.158)

Polymorph F1 at 900 K: F1-1535 44%, F1-441 27%, F1-2747 26%, F1-1 2.9%. That is 3.0 effective orderings, and the weights are the potential's.
volume: 32.24 Å³/atom, spread 0.10 (32.24)
share that is metallic: 1.00
r²SCAN+rVV10 gap: 0.000 eV
net moment: 0.224 μB/atom, spread 0.001 (0.224)
density of states at the Fermi level: 0.158 per eV and atom, spread 0.021 (0.158)

Polymorph F1 at 1050 K: F1-1535 53%, F1-2747 24%, F1-441 22%, F1-1 1.8%. That is 2.6 effective orderings, and the weights are the potential's.
volume: 32.25 Å³/atom, spread 0.09 (32.25)
share that is metallic: 1.00
r²SCAN+rVV10 gap: 0.000 eV
net moment: 0.224 μB/atom, spread 0.001 (0.224)
density of states at the Fermi level: 0.159 per eV and atom, spread 0.018 (0.159)

Polymorph F1 at 1200 K: F1-1535 59%, F1-2747 22%, F1-441 18%, F1-1 1.2%. That is 2.3 effective orderings, and the weights are the potential's.
volume: 32.24 Å³/atom, spread 0.08 (32.24)
share that is metallic: 1.00
r²SCAN+rVV10 gap: 0.000 eV
net moment: 0.224 μB/atom, spread 0.001 (0.224)
density of states at the Fermi level: 0.159 per eV and atom, spread 0.017 (0.159)

Polymorph F1 at 1500 K: F1-1535 67%, F1-2747 19%, F1-441 13%. That is 2.0 effective orderings, and the weights are the potential's.
volume: 32.24 Å³/atom, spread 0.07 (32.24)
share that is metallic: 1.00
r²SCAN+rVV10 gap: 0.000 eV
net moment: 0.224 μB/atom, spread 0.001 (0.224)
density of states at the Fermi level: 0.158 per eV and atom, spread 0.015 (0.158)

Polymorph F1 at 1800 K: F1-1535 73%, F1-2747 17%, F1-441 10%. That is 1.8 effective orderings, and the weights are the potential's.
volume: 32.24 Å³/atom, spread 0.07 (32.24)
share that is metallic: 1.00
r²SCAN+rVV10 gap: 0.000 eV
net moment: 0.224 μB/atom, spread 0.001 (0.224)
density of states at the Fermi level: 0.158 per eV and atom, spread 0.014 (0.158)

Polymorph F4 at 100 K: F4-1 100%. That is 1.0 effective orderings, and the weights are the potential's.
volume: 31.99 Å³/atom, spread 0.01 (31.99)
share that is metallic: 1.00
r²SCAN+rVV10 gap: 0.000 eV
net moment: 0.222 μB/atom
density of states at the Fermi level: 0.155 per eV and atom

Polymorph F4 at 200 K: F4-1 92%, F4-49 7.6%. That is 1.2 effective orderings, and the weights are the potential's.
volume: 32.04 Å³/atom, spread 0.18 (32.04)
share that is metallic: 1.00, spread 0.00 (1.00)
r²SCAN+rVV10 gap: 0.000 eV
r²SCAN+rVV10 direct gap: 0.093 eV, for under 0.05% of the weight
net moment: 0.222 μB/atom, spread 0.000 (0.222)
density of states at the Fermi level: 0.155 per eV and atom, spread 0.001 (0.155)
mean inverse hole mass: 0.03 per electron mass, for under 0.05% of the weight
mean inverse electron mass: 0.44 per electron mass, for under 0.05% of the weight

Polymorph F4 at 300 K: F4-1 57%, F4-49 42%, F4-316 1.2%. That is 2.0 effective orderings, and the weights are the potential's.
volume: 32.27 Å³/atom, spread 0.33 (32.27)
share that is metallic: 1.00, spread 0.01 (1.00)
r²SCAN+rVV10 gap: 0.000 eV, spread 0.001 (0.000)
r²SCAN+rVV10 direct gap: 0.093 eV, for under 0.05% of the weight
net moment: 0.223 μB/atom, spread 0.000 (0.223)
density of states at the Fermi level: 0.156 per eV and atom, spread 0.001 (0.156)
mean inverse hole mass: 0.03 per electron mass, for under 0.05% of the weight
mean inverse electron mass: 0.44 per electron mass, for under 0.05% of the weight

Polymorph F4 at 450 K: F4-49 71%, F4-1 16%, F4-316 12%, F4-767 1.4%. That is 1.9 effective orderings, and the weights are the potential's.
volume: 32.50 Å³/atom, spread 0.27 (32.50)
share that is metallic: 0.99, spread 0.12 (0.99)
r²SCAN+rVV10 gap: 0.001 eV, spread 0.010 (0.001)
r²SCAN+rVV10 direct gap: 0.093 eV, over 1.4% of the weight
net moment: 0.223 μB/atom, spread 0.001 (0.223)
density of states at the Fermi level: 0.157 per eV and atom, spread 0.002 (0.157)
mean inverse hole mass: 0.03 per electron mass, over 1.4% of the weight
mean inverse electron mass: 0.44 per electron mass, over 1.4% of the weight

Polymorph F4 at 600 K: F4-49 62%, F4-316 25%, F4-767 7.2%, F4-1 5.0%. That is 2.2 effective orderings, and the weights are the potential's.
volume: 32.51 Å³/atom, spread 0.23 (32.51)
share that is metallic: 0.93, spread 0.26 (0.93)
r²SCAN+rVV10 gap: 0.006 eV, spread 0.023 (0.006)
r²SCAN+rVV10 direct gap: 0.093 eV, over 7.2% of the weight
net moment: 0.223 μB/atom, spread 0.002 (0.223)
density of states at the Fermi level: 0.158 per eV and atom, spread 0.003 (0.158), over 93% of the weight
mean inverse hole mass: 0.03 per electron mass, over 7.2% of the weight
mean inverse electron mass: 0.44 per electron mass, over 7.2% of the weight

Polymorph F4 at 750 K: F4-49 49%, F4-316 32%, F4-767 17%, F4-1 2.1%. That is 2.7 effective orderings, and the weights are the potential's.
volume: 32.49 Å³/atom, spread 0.22 (32.49)
share that is metallic: 0.83, spread 0.37 (0.83)
r²SCAN+rVV10 gap: 0.015 eV, spread 0.034 (0.015)
r²SCAN+rVV10 direct gap: 0.093 eV, over 17% of the weight
net moment: 0.224 μB/atom, spread 0.002 (0.224)
density of states at the Fermi level: 0.159 per eV and atom, spread 0.003 (0.159), over 83% of the weight
mean inverse hole mass: 0.03 per electron mass, over 17% of the weight
mean inverse electron mass: 0.44 per electron mass, over 17% of the weight

Polymorph F4 at 900 K: F4-49 37%, F4-316 35%, F4-767 27%, F4-1 1.0%. That is 3.0 effective orderings, and the weights are the potential's.
volume: 32.49 Å³/atom, spread 0.22 (32.49)
share that is metallic: 0.73, spread 0.45 (0.73)
r²SCAN+rVV10 gap: 0.024 eV, spread 0.040 (0.024)
r²SCAN+rVV10 direct gap: 0.093 eV, over 27% of the weight
net moment: 0.225 μB/atom, spread 0.003 (0.225)
density of states at the Fermi level: 0.159 per eV and atom, spread 0.003 (0.159), over 73% of the weight
mean inverse hole mass: 0.03 per electron mass, over 27% of the weight
mean inverse electron mass: 0.44 per electron mass, over 27% of the weight

Polymorph F4 at 1050 K: F4-767 37%, F4-316 34%, F4-49 29%. That is 3.0 effective orderings, and the weights are the potential's.
volume: 32.49 Å³/atom, spread 0.21 (32.49)
share that is metallic: 0.63, spread 0.48 (0.63)
r²SCAN+rVV10 gap: 0.033 eV, spread 0.043 (0.033)
r²SCAN+rVV10 direct gap: 0.093 eV, over 37% of the weight
net moment: 0.225 μB/atom, spread 0.003 (0.225)
density of states at the Fermi level: 0.160 per eV and atom, spread 0.003 (0.160), over 63% of the weight
mean inverse hole mass: 0.03 per electron mass, over 37% of the weight
mean inverse electron mass: 0.44 per electron mass, over 37% of the weight

Polymorph F4 at 1200 K: F4-767 44%, F4-316 32%, F4-49 23%. That is 2.8 effective orderings, and the weights are the potential's.
volume: 32.49 Å³/atom, spread 0.21 (32.49)
share that is metallic: 0.56, spread 0.50 (0.56)
r²SCAN+rVV10 gap: 0.040 eV, spread 0.044 (0.040)
r²SCAN+rVV10 direct gap: 0.093 eV, over 44% of the weight
net moment: 0.226 μB/atom, spread 0.003 (0.226)
density of states at the Fermi level: 0.160 per eV and atom, spread 0.003 (0.160), over 56% of the weight
mean inverse hole mass: 0.03 per electron mass, over 44% of the weight
mean inverse electron mass: 0.44 per electron mass, over 44% of the weight

Polymorph F4 at 1500 K: F4-767 55%, F4-316 29%, F4-49 16%. That is 2.4 effective orderings, and the weights are the potential's.
volume: 32.51 Å³/atom, spread 0.20 (32.51)
share that is metallic: 0.45, spread 0.50 (0.45)
r²SCAN+rVV10 gap: 0.050 eV, spread 0.044 (0.050)
r²SCAN+rVV10 direct gap: 0.093 eV, over 55% of the weight
net moment: 0.227 μB/atom, spread 0.003 (0.227)
density of states at the Fermi level: 0.160 per eV and atom, spread 0.003 (0.160), over 45% of the weight
mean inverse hole mass: 0.03 per electron mass, over 55% of the weight
mean inverse electron mass: 0.44 per electron mass, over 55% of the weight

Polymorph F4 at 1800 K: F4-767 63%, F4-316 25%, F4-49 12%. That is 2.1 effective orderings, and the weights are the potential's.
volume: 32.52 Å³/atom, spread 0.19 (32.52)
share that is metallic: 0.37, spread 0.48 (0.37)
r²SCAN+rVV10 gap: 0.056 eV, spread 0.043 (0.056)
r²SCAN+rVV10 direct gap: 0.093 eV, over 63% of the weight
net moment: 0.227 μB/atom, spread 0.003 (0.227)
density of states at the Fermi level: 0.161 per eV and atom, spread 0.003 (0.161), over 37% of the weight
mean inverse hole mass: 0.03 per electron mass, over 63% of the weight
mean inverse electron mass: 0.44 per electron mass, over 63% of the weight

Polymorph F2 at 100 K: F2-1 97%, F2-161 3.0%. That is 1.1 effective orderings, and the weights are the potential's.
volume: 32.06 Å³/atom, spread 0.05 (32.06)
share that is metallic: 1.00
r²SCAN+rVV10 gap: 0.000 eV
net moment: 0.222 μB/atom
density of states at the Fermi level: 0.114 per eV and atom, spread 0.000 (0.114)

Polymorph F2 at 200 K: F2-1 69%, F2-161 30%, F2-392 1.7%. That is 1.8 effective orderings, and the weights are the potential's.
volume: 32.14 Å³/atom, spread 0.13 (32.14)
share that is metallic: 1.00
r²SCAN+rVV10 gap: 0.000 eV
net moment: 0.222 μB/atom, spread 0.000 (0.222)
density of states at the Fermi level: 0.114 per eV and atom, spread 0.001 (0.114)

Polymorph F2 at 300 K: F2-161 47%, F2-1 39%, F2-392 13%, F2-721 1.4%. That is 2.6 effective orderings, and the weights are the potential's.
volume: 32.21 Å³/atom, spread 0.13 (32.21)
share that is metallic: 1.00
r²SCAN+rVV10 gap: 0.000 eV
net moment: 0.222 μB/atom, spread 0.000 (0.222)
density of states at the Fermi level: 0.115 per eV and atom, spread 0.002 (0.115)

Polymorph F2 at 450 K: F2-161 42%, F2-392 31%, F2-1 16%, F2-721 11%. That is 3.2 effective orderings, and the weights are the potential's.
volume: 32.25 Å³/atom, spread 0.10 (32.25)
share that is metallic: 1.00
r²SCAN+rVV10 gap: 0.000 eV
net moment: 0.222 μB/atom, spread 0.000 (0.222)
density of states at the Fermi level: 0.117 per eV and atom, spread 0.006 (0.117)

Polymorph F2 at 600 K: F2-392 37%, F2-161 30%, F2-721 25%, F2-1 7.7%. That is 3.4 effective orderings, and the weights are the potential's.
volume: 32.26 Å³/atom, spread 0.08 (32.26)
share that is metallic: 1.00
r²SCAN+rVV10 gap: 0.000 eV
net moment: 0.222 μB/atom, spread 0.000 (0.222)
density of states at the Fermi level: 0.120 per eV and atom, spread 0.008 (0.120)

Polymorph F2 at 750 K: F2-721 38%, F2-392 36%, F2-161 22%, F2-1 4.3%. That is 3.1 effective orderings, and the weights are the potential's.
volume: 32.27 Å³/atom, spread 0.07 (32.27)
share that is metallic: 1.00
r²SCAN+rVV10 gap: 0.000 eV
net moment: 0.222 μB/atom
density of states at the Fermi level: 0.122 per eV and atom, spread 0.008 (0.122)

Polymorph F2 at 900 K: F2-721 48%, F2-392 33%, F2-161 17%, F2-1 2.7%. That is 2.7 effective orderings, and the weights are the potential's.
volume: 32.27 Å³/atom, spread 0.06 (32.27)
share that is metallic: 1.00
r²SCAN+rVV10 gap: 0.000 eV
net moment: 0.222 μB/atom
density of states at the Fermi level: 0.124 per eV and atom, spread 0.009 (0.124)

Polymorph F2 at 1050 K: F2-721 55%, F2-392 30%, F2-161 13%, F2-1 1.9%. That is 2.4 effective orderings, and the weights are the potential's.
volume: 32.28 Å³/atom, spread 0.06 (32.28)
share that is metallic: 1.00
r²SCAN+rVV10 gap: 0.000 eV
net moment: 0.222 μB/atom
density of states at the Fermi level: 0.126 per eV and atom, spread 0.009 (0.126)

Polymorph F2 at 1200 K: F2-721 61%, F2-392 27%, F2-161 11%, F2-1 1.4%. That is 2.2 effective orderings, and the weights are the potential's.
volume: 32.28 Å³/atom, spread 0.05 (32.28)
share that is metallic: 1.00
r²SCAN+rVV10 gap: 0.000 eV
net moment: 0.222 μB/atom
density of states at the Fermi level: 0.127 per eV and atom, spread 0.008 (0.127)

Polymorph F2 at 1500 K: F2-721 69%, F2-392 23%, F2-161 7.8%. That is 1.9 effective orderings, and the weights are the potential's.
volume: 32.28 Å³/atom, spread 0.05 (32.28)
share that is metallic: 1.00
r²SCAN+rVV10 gap: 0.000 eV
net moment: 0.222 μB/atom
density of states at the Fermi level: 0.128 per eV and atom, spread 0.008 (0.128)

Polymorph F2 at 1800 K: F2-721 74%, F2-392 20%, F2-161 6.1%. That is 1.7 effective orderings, and the weights are the potential's.
volume: 32.28 Å³/atom, spread 0.04 (32.28)
share that is metallic: 1.00
r²SCAN+rVV10 gap: 0.000 eV
net moment: 0.222 μB/atom
density of states at the Fermi level: 0.129 per eV and atom, spread 0.007 (0.129)

Polymorph F3 at 100 K: F3-32 53%, F3-1 47%. That is 2.0 effective orderings, and the weights are the potential's.
volume: 32.13 Å³/atom, spread 0.13 (32.13)
share that is metallic: 1.00
r²SCAN+rVV10 gap: 0.000 eV
net moment: 0.223 μB/atom, spread 0.001 (0.223)
density of states at the Fermi level: 0.141 per eV and atom, spread 0.008 (0.141)

Polymorph F3 at 200 K: F3-32 88%, F3-1 7.9%, F3-358 4.3%. That is 1.3 effective orderings, and the weights are the potential's.
volume: 32.23 Å³/atom, spread 0.08 (32.23)
share that is metallic: 1.00
r²SCAN+rVV10 gap: 0.000 eV
net moment: 0.224 μB/atom, spread 0.001 (0.224)
density of states at the Fermi level: 0.146 per eV and atom, spread 0.005 (0.146)

Polymorph F3 at 300 K: F3-32 78%, F3-358 18%, F3-1 2.9%. That is 1.6 effective orderings, and the weights are the potential's.
volume: 32.22 Å³/atom, spread 0.08 (32.22)
share that is metallic: 1.00
r²SCAN+rVV10 gap: 0.000 eV
net moment: 0.224 μB/atom, spread 0.002 (0.224)
density of states at the Fermi level: 0.145 per eV and atom, spread 0.007 (0.145)

Polymorph F3 at 450 K: F3-32 54%, F3-358 40%, F3-1010 5.3%, F3-1 1.0%. That is 2.2 effective orderings, and the weights are the potential's.
volume: 32.19 Å³/atom, spread 0.09 (32.19)
share that is metallic: 1.00
r²SCAN+rVV10 gap: 0.000 eV
net moment: 0.223 μB/atom, spread 0.002 (0.223)
density of states at the Fermi level: 0.141 per eV and atom, spread 0.008 (0.141)

Polymorph F3 at 600 K: F3-358 48%, F3-32 36%, F3-1010 16%. That is 2.6 effective orderings, and the weights are the potential's.
volume: 32.18 Å³/atom, spread 0.09 (32.18)
share that is metallic: 1.00
r²SCAN+rVV10 gap: 0.000 eV
net moment: 0.222 μB/atom, spread 0.002 (0.222)
density of states at the Fermi level: 0.140 per eV and atom, spread 0.008 (0.140)

Polymorph F3 at 750 K: F3-358 47%, F3-1010 29%, F3-32 24%. That is 2.8 effective orderings, and the weights are the potential's.
volume: 32.19 Å³/atom, spread 0.10 (32.19)
share that is metallic: 1.00
r²SCAN+rVV10 gap: 0.000 eV
net moment: 0.222 μB/atom, spread 0.002 (0.222)
density of states at the Fermi level: 0.140 per eV and atom, spread 0.008 (0.140)

Polymorph F3 at 900 K: F3-358 43%, F3-1010 40%, F3-32 17%. That is 2.7 effective orderings, and the weights are the potential's.
volume: 32.20 Å³/atom, spread 0.10 (32.20)
share that is metallic: 1.00
r²SCAN+rVV10 gap: 0.000 eV
net moment: 0.222 μB/atom, spread 0.002 (0.222)
density of states at the Fermi level: 0.141 per eV and atom, spread 0.008 (0.141)

Polymorph F3 at 1050 K: F3-1010 49%, F3-358 39%, F3-32 12%. That is 2.5 effective orderings, and the weights are the potential's.
volume: 32.21 Å³/atom, spread 0.10 (32.21)
share that is metallic: 1.00
r²SCAN+rVV10 gap: 0.000 eV
net moment: 0.222 μB/atom, spread 0.002 (0.222)
density of states at the Fermi level: 0.141 per eV and atom, spread 0.008 (0.141)

Polymorph F3 at 1200 K: F3-1010 56%, F3-358 35%, F3-32 10%. That is 2.3 effective orderings, and the weights are the potential's.
volume: 32.22 Å³/atom, spread 0.10 (32.22)
share that is metallic: 1.00
r²SCAN+rVV10 gap: 0.000 eV
net moment: 0.223 μB/atom, spread 0.002 (0.223)
density of states at the Fermi level: 0.142 per eV and atom, spread 0.008 (0.142)

Polymorph F3 at 1500 K: F3-1010 65%, F3-358 28%, F3-32 6.4%. That is 2.0 effective orderings, and the weights are the potential's.
volume: 32.24 Å³/atom, spread 0.09 (32.24)
share that is metallic: 1.00
r²SCAN+rVV10 gap: 0.000 eV
net moment: 0.223 μB/atom, spread 0.002 (0.223)
density of states at the Fermi level: 0.143 per eV and atom, spread 0.007 (0.143)

Polymorph F3 at 1800 K: F3-1010 71%, F3-358 24%, F3-32 4.7%. That is 1.8 effective orderings, and the weights are the potential's.
volume: 32.24 Å³/atom, spread 0.09 (32.24)
share that is metallic: 1.00
r²SCAN+rVV10 gap: 0.000 eV
net moment: 0.223 μB/atom, spread 0.001 (0.223)
density of states at the Fermi level: 0.144 per eV and atom, spread 0.007 (0.144)

Polymorph S1425, which is taken as one ordered structure:
volume: 32.36 Å³/atom
share that is metallic: 1.00
r²SCAN+rVV10 gap: 0.000 eV
net moment: 0.224 μB/atom
density of states at the Fermi level: 0.156 per eV and atom

Polymorph S1452, which is taken as one ordered structure:
volume: 32.20 Å³/atom
r²SCAN+rVV10 gap: 0.073 eV
r²SCAN+rVV10 direct gap: 0.115 eV
net moment: 0.226 μB/atom
mean inverse hole mass: 0.04 per electron mass
mean inverse electron mass: 0.79 per electron mass

Polymorph S508, which is taken as one ordered structure:
volume: 31.76 Å³/atom
r²SCAN+rVV10 gap: 0.069 eV
r²SCAN+rVV10 direct gap: 0.183 eV
net moment: 0.210 μB/atom
mean inverse hole mass: 0.40 per electron mass
mean inverse electron mass: 0.04 per electron mass

Polymorph S1289, which is taken as one ordered structure:
volume: 31.83 Å³/atom
share that is metallic: 1.00
r²SCAN+rVV10 gap: 0.000 eV
net moment: 0.200 μB/atom
density of states at the Fermi level: 0.139 per eV and atom

Polymorph S2406, which is taken as one ordered structure:
volume: 31.69 Å³/atom
r²SCAN+rVV10 gap: 0.111 eV
r²SCAN+rVV10 direct gap: 0.113 eV
net moment: 0.231 μB/atom
mean inverse hole mass: 0.04 per electron mass
mean inverse electron mass: 0.30 per electron mass

The average density of states at the Fermi level of polymorph F2 at 300 K, as each ordering's share times its value:
F2-161: 0.4708 × 0.115 = 0.0542
F2-1: 0.3880 × 0.114 = 0.0442
F2-392: 0.1272 × 0.117 = 0.0148
F2-721: 0.0140 × 0.133 = 0.0019
The sum is 0.1151 over shares of 1.0000, which gives 0.115 per eV and atom.

The average density of states at the Fermi level of polymorph F2 at 900 K, as each ordering's share times its value:
F2-721: 0.4780 × 0.133 = 0.0637
F2-392: 0.3281 × 0.117 = 0.0383
F2-161: 0.1666 × 0.115 = 0.0192
F2-1: 0.0273 × 0.114 = 0.0031
The sum is 0.1242 over shares of 1.0000, which gives 0.124 per eV and atom.

The average density of states at the Fermi level of polymorph F1 at 300 K, as each ordering's share times its value:
F1-1: 0.6337 × 0.216 = 0.1367
F1-441: 0.3438 × 0.134 = 0.0461
F1-2747: 0.0192 × 0.183 = 0.0035
F1-1535: 0.0032 × 0.155 = 0.0005
The sum is 0.1869 over shares of 1.0000, which gives 0.187 per eV and atom.

The average density of states at the Fermi level of polymorph F1 at 900 K, as each ordering's share times its value:
F1-1535: 0.4430 × 0.155 = 0.0688
F1-441: 0.2732 × 0.134 = 0.0367
F1-2747: 0.2551 × 0.183 = 0.0468
F1-1: 0.0287 × 0.216 = 0.0062
The sum is 0.1584 over shares of 1.0000, which gives 0.158 per eV and atom.

The average density of states at the Fermi level of polymorph F3 at 300 K, as each ordering's share times its value:
F3-32: 0.7826 × 0.148 = 0.1161
F3-358: 0.1842 × 0.131 = 0.0242
F3-1: 0.0290 × 0.132 = 0.0038
F3-1010: 0.0042 × 0.148 = 0.0006
The sum is 0.1448 over shares of 1.0000, which gives 0.145 per eV and atom.

The average density of states at the Fermi level of polymorph F3 at 900 K, as each ordering's share times its value:
F3-358: 0.4318 × 0.131 = 0.0567
F3-1010: 0.3978 × 0.148 = 0.0588
F3-32: 0.1689 × 0.148 = 0.0251
F3-1: 0.0015 × 0.132 = 0.0002
The sum is 0.1408 over shares of 1.0000, which gives 0.141 per eV and atom.

The average density of states at the Fermi level of polymorph F4 at 300 K, as each ordering's share times its value:
F4-1: 0.5718 × 0.155 = 0.0885
F4-49: 0.4158 × 0.157 = 0.0651
F4-316: 0.0122 × 0.163 = 0.0020
The sum is 0.1556 over shares of 0.9998, which gives 0.156 per eV and atom.

The average r²SCAN+rVV10 gap of polymorph F4 at 900 K, as each ordering's share times its value:
F4-49: 0.3716 × 0.000 = 0.0000
F4-316: 0.3461 × 0.000 = 0.0000
F4-767: 0.2722 × 0.089 = 0.0244
F4-1: 0.0102 × 0.000 = 0.0000
The sum is 0.0244 over shares of 1.0001, which gives 0.024 eV.

The mean density of states of polymorph F2 at 300 K, per eV and atom, every 0.2 eV from -8 eV, with each ordering's valence top or Fermi level at 0:
0.16 0.33 0.30 0.39 1.17 0.79 0.20 0.10 0.10 0.12 0.09 0.09 0.09 0.05 0.19 0.52 0.60 0.65 0.95 1.35 1.53 1.69 2.04 2.51 2.43 1.54 0.61 0.25 0.14 0.09 0.14 0.08 0.01 0.00 0.00 0.00 0.10 0.38 0.44 0.17 0.13 0.04 0.08 0.02 0.04 0.07 0.10 0.06 0.08 0.07 0.02 0.02 0.02 0.03 0.08 0.18 0.37 0.33 0.36 0.36 0.51 0.63 0.80 0.85 0.95 0.95

The mean density of states of polymorph F2 at 900 K, per eV and atom, every 0.2 eV from -8 eV, with each ordering's valence top or Fermi level at 0:
0.27 0.63 0.33 0.41 1.01 0.47 0.13 0.12 0.15 0.09 0.12 0.06 0.05 0.16 0.35 0.54 0.61 0.76 1.15 1.41 1.66 1.95 2.31 2.51 2.01 1.03 0.34 0.19 0.13 0.10 0.08 0.03 0.00 0.00 0.00 0.00 0.09 0.36 0.44 0.20 0.13 0.04 0.10 0.06 0.04 0.05 0.13 0.09 0.07 0.02 0.02 0.01 0.00 0.03 0.20 0.29 0.38 0.33 0.32 0.37 0.61 0.83 0.83 0.86 0.97 1.03

The mean density of states of polymorph F1 at 300 K, per eV and atom, every 0.2 eV from -8 eV, with each ordering's valence top or Fermi level at 0:
0.26 0.23 0.32 0.29 0.46 1.21 0.78 0.12 0.07 0.08 0.06 0.11 0.10 0.18 0.31 0.30 0.55 1.05 1.08 1.21 1.17 1.46 1.97 2.11 1.99 1.52 1.14 0.68 0.26 0.14 0.14 0.09 0.07 0.04 0.02 0.02 0.09 0.31 0.30 0.35 0.19 0.03 0.03 0.03 0.06 0.04 0.04 0.04 0.09 0.09 0.05 0.05 0.07 0.08 0.12 0.18 0.20 0.29 0.38 0.52 0.49 0.56 0.69 0.79 0.95 0.99

The mean density of states of polymorph F1 at 900 K, per eV and atom, every 0.2 eV from -8 eV, with each ordering's valence top or Fermi level at 0:
0.21 0.28 0.46 0.59 0.58 0.75 0.52 0.12 0.10 0.10 0.09 0.10 0.15 0.19 0.35 0.49 0.80 0.86 1.24 1.32 1.48 1.85 1.97 2.20 1.92 1.07 0.63 0.42 0.20 0.12 0.10 0.06 0.02 0.01 0.00 0.00 0.08 0.34 0.43 0.21 0.19 0.04 0.01 0.05 0.08 0.04 0.07 0.04 0.06 0.10 0.05 0.04 0.06 0.14 0.19 0.22 0.25 0.39 0.30 0.42 0.57 0.68 0.91 0.94 0.92 0.91

The mean density of states of polymorph F3 at 300 K, per eV and atom, every 0.2 eV from -8 eV, with each ordering's valence top or Fermi level at 0:
0.19 0.22 0.45 0.83 1.15 0.38 0.12 0.14 0.10 0.02 0.03 0.03 0.13 0.14 0.25 0.57 0.59 0.57 0.91 1.37 1.45 1.84 2.36 2.45 2.30 1.46 0.56 0.24 0.15 0.10 0.12 0.02 0.00 0.00 0.00 0.00 0.10 0.37 0.43 0.18 0.15 0.10 0.03 0.08 0.08 0.02 0.02 0.06 0.06 0.10 0.01 0.01 0.03 0.08 0.17 0.25 0.28 0.35 0.28 0.26 0.51 0.68 0.85 0.91 1.00 1.10

The mean density of states of polymorph F3 at 900 K, per eV and atom, every 0.2 eV from -8 eV, with each ordering's valence top or Fermi level at 0:
0.18 0.30 0.44 0.77 0.84 0.70 0.15 0.15 0.12 0.04 0.07 0.04 0.09 0.14 0.28 0.48 0.62 0.65 0.88 1.20 1.46 1.89 2.23 2.43 2.17 1.57 0.72 0.26 0.17 0.12 0.11 0.03 0.00 0.00 0.00 0.01 0.14 0.35 0.41 0.16 0.16 0.05 0.03 0.07 0.09 0.06 0.04 0.06 0.04 0.07 0.03 0.01 0.03 0.07 0.13 0.24 0.34 0.35 0.31 0.28 0.47 0.63 0.87 0.97 1.01 1.02

The mean density of states of polymorph F4 at 300 K, per eV and atom, every 0.2 eV from -8 eV, with each ordering's valence top or Fermi level at 0:
0.20 0.37 0.25 0.76 1.49 0.25 0.10 0.05 0.09 0.17 0.08 0.06 0.06 0.09 0.31 0.51 0.62 0.72 1.00 1.37 1.51 1.77 2.30 2.59 2.31 1.29 0.37 0.21 0.17 0.10 0.07 0.04 0.02 0.01 0.00 0.00 0.13 0.35 0.43 0.16 0.18 0.08 0.01 0.01 0.09 0.15 0.04 0.03 0.09 0.04 0.01 0.04 0.05 0.03 0.09 0.22 0.34 0.28 0.31 0.40 0.47 0.67 0.88 0.96 1.04 1.08

The mean density of states of polymorph F4 at 900 K, per eV and atom, every 0.2 eV from -8 eV, with each ordering's valence top or Fermi level at 0:
0.24 0.41 0.55 0.85 1.01 0.14 0.15 0.12 0.07 0.15 0.07 0.04 0.13 0.25 0.40 0.50 0.67 0.88 1.16 1.47 1.75 2.05 2.36 2.33 1.82 0.84 0.31 0.15 0.14 0.11 0.04 0.01 0.01 0.00 0.00 0.00 0.08 0.29 0.43 0.24 0.19 0.08 0.03 0.07 0.10 0.10 0.06 0.07 0.05 0.01 0.02 0.02 0.01 0.09 0.18 0.29 0.37 0.29 0.33 0.45 0.55 0.80 0.96 1.00 1.05 1.04

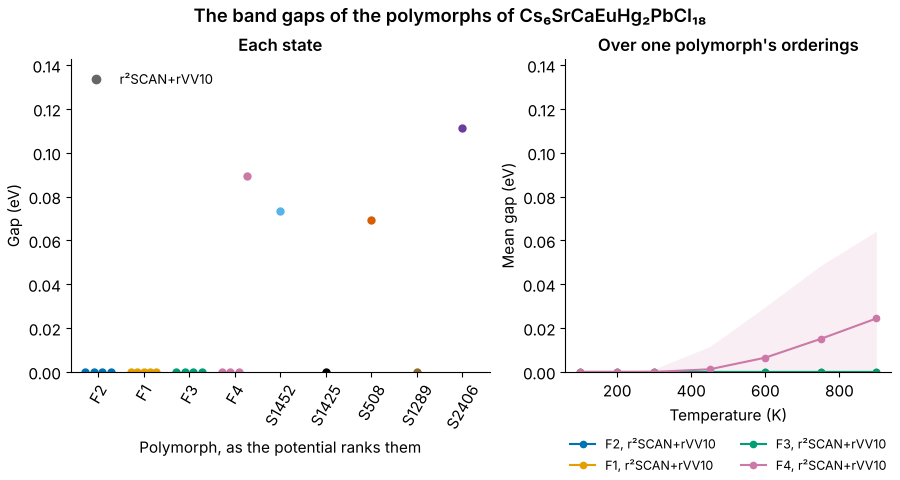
Left, the gaps of each polymorph's states that have DFT (a metal counts as 0); in r²SCAN+rVV10 F2 has 0.00 eV. Right, each polymorph with shared sites averaged over its own static orderings alone, with their spread shaded. In r²SCAN+rVV10 F2 has 0.00 eV at 300 K and 0.00 at 900 K; F1 has 0.00 eV at 300 K and 0.00 at 900 K; F3 has 0.00 eV at 300 K and 0.00 at 900 K; F4 has 0.00 eV at 300 K and 0.02 at 900 K.

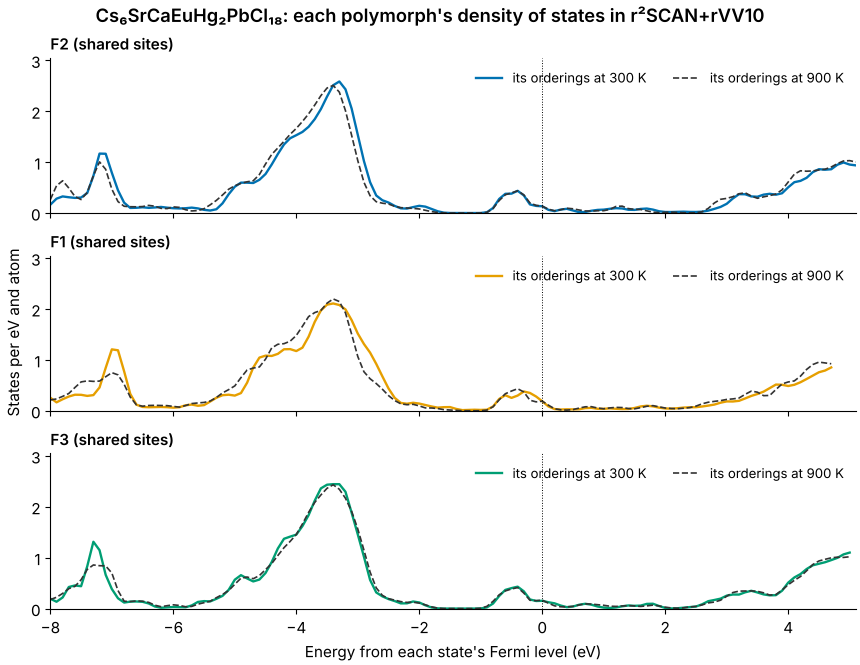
The density of states of F2, F1 and F3, the lowest 3 polymorphs in the potential at 300 K that have DFT. F2, F1 and F3 are each averaged over its own static orderings, as weighted at 300 and 900 K. Each state's Fermi level is put at 0, and each is smeared by 0.1 eV.

A check of the unfinished relaxations behind the free energies shifted by VASP (r2SCAN+rVV10), at 300 K, printed by the script:
 polymorph     used  without them (meV/atom above the products)
        F1     -5.0          -4.5
        F3     -3.3          -3.3
        F2     -3.1          -3.1
Left out of polymorph F1, with each one's largest force in eV/Å: F1-441 (0.12), F1-2747 (0.21), F1-1535 (0.12).
An ensemble's shift is a weighted mean over its orderings, and the other outputs include those whose relaxation stopped early. The second column gives their weight to the finished ones. Finishing a relaxation can only lower its energy, so a fall suggests that the used value is too high, and a rise shows only the scatter between orderings and k-meshes. That scatter moves the verdict on splitting from 'holds' to 'too close to call'.
